# Growing a film: the amorphous limit and substrates: Ho2Re3H18, polymorph S1

The nominal charges in Ho2Re3H18 are Ho +3, Re +4 and H -1.

Five copies of S1, of 138 atoms each, were melted in the learned potential at 2500 K, which is superheated and no melting point, and held there for 8 ps. Each liquid was relaxed as it stood, and also cooled from 1875 to 500 K at 43 K/ps and then relaxed.

To melt it, the crystal was expanded and heated in steps. The slowest element's mean square displacement in each step, as the median of the five, and then in each held liquid over its second half:
```
1200 K  0.70 Å²
1600 K  0.90 Å²
2000 K  3.45 Å²
2500 K  4.57 Å²
in the liquids: 9.8 9.3 5.7 5.8 4.6 Å²
```

Energies in meV/atom at 0 K. Strongest Bragg peak (S1 has 0.27; above 0.5 not counted as a glass, a test that a recrystallised sample would pass here). Share of the nominal anions bonded to another one.
```
melt  quench   E - E(S1)  V/V(S1)  Bragg peak  paired anions
   1  at once      +90.1     1.15        0.12           0.37
   2  at once      +87.8     1.17        0.09           0.35
   3  at once     +107.0     1.14        0.07           0.24
   4  at once      +81.1     1.13        0.08           0.37
   5  at once     +102.1     1.14        0.08           0.26
   1  cooled       +57.0     1.25        0.07           0.37
   2  cooled       +82.4     1.36        0.07           0.33
   3  cooled       +38.3     1.25        0.12           0.28
   4  cooled       +60.8     1.25        0.07           0.39
   5  cooled       +42.0     1.22        0.09           0.28
at once: 5 glasses, lowest +81.1, mean +93.6, standard deviation 10.7
cooled: 5 glasses, lowest +38.3, mean +56.1, standard deviation 17.5
```

The samples are small and were cooled in picoseconds, so a real amorphous film would lie lower, and the limit is an upper bound. The standard deviation is between melts, and leaves out the error of the potential. Only lattices were compared, with nothing calculated of the interface or of reactions at it. Matches in large cells often arise by chance. The glasses have more bonds between anions than the crystal, so they aren't quite the same compound in another arrangement. The potential's own check rates its energies of these glasses as unusually uncertain.

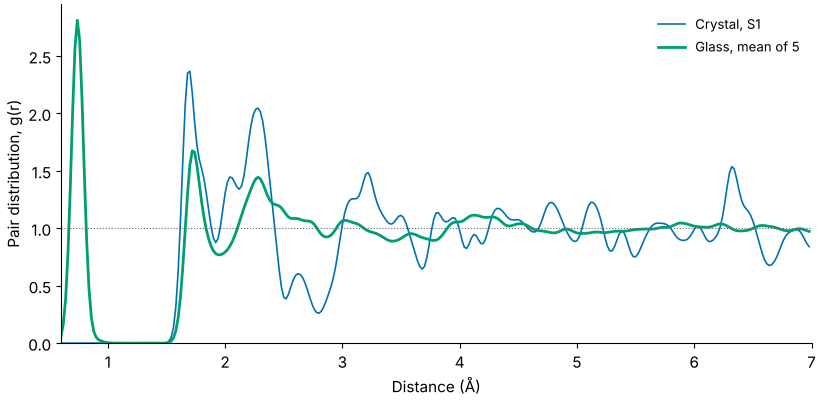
The pair distribution of all atoms in S1 and in the cooled glasses, broadened by 0.05 Å.

Each close polymorph's matches follow. Planes are indexed in the conventional cell on the first line, and a positive strain stretches the film.

```
S1: C2/c, a b c 10.302 7.412 9.580, angles 90.0 100.5 90.0, from DFT
substrate  face        film plane  cells, film:substrate  area (Å²)  film's strains (%)
InP        (1 1 0)     (0 0 1)                       2:3       73.5  -1.03 -2.74
MgO        (1 1 0)     (0 0 1)                       2:6       74.4  -0.46 -2.17
substrates that match: 2 of 29
```

```
S27: P-1, a b c 6.547 6.627 8.317, angles 90.0 69.4 88.1, from DFT
substrate  face        film plane  cells, film:substrate  area (Å²)  film's strains (%)
MgO        (0 0 1)     (0 0 1)                       1:5       43.8  +2.33 -1.25
KBr        (0 0 1)     (0 0 1)                       1:2       42.7  +1.05 -2.49
CdTe       (0 0 1)     (0 0 1)                       1:2       42.6  +0.84 -2.69
InP        (0 0 1)     (0 0 1)                       2:5       86.6  +1.74 -1.82
Al2O3      (1 1 -2 0)  (1 0 0)                       2:3      106.6  -1.09 -2.21
ZnO        (0 0 0 1)   (1 0 0)                      2:12      108.5  +0.93 -2.50
substrates that match: 12 of 29, the first 6 shown
```

```
S24: P1, a b c 4.565 8.367 9.504, angles 104.7 91.5 105.7, from DFT
substrate  face        film plane  cells, film:substrate  area (Å²)  film's strains (%)
CdTe       (1 1 1)     (0 0 1)                       2:4       73.7  +1.06 -0.83
InP        (0 0 1)     (0 1 0)                       2:5       86.6  +2.38 -2.46
MgO        (0 0 1)     (0 1 0)                      2:10       87.6  +2.98 -1.89
substrates that match: 3 of 29
```

```
S10: P1, a b c 4.684 8.614 9.235, angles 105.7 91.8 104.9, from DFT
substrate  face        film plane  cells, film:substrate  area (Å²)  film's strains (%)
KBr        (0 0 1)     (0 1 0)                       1:2       42.7  +1.14 -2.27
CdTe       (0 0 1)     (0 1 0)                       1:2       42.6  +0.93 -2.47
MgF2       (0 0 1)     (0 1 0)                       1:2       42.2  +0.55 -2.85
Al2O3      (0 0 0 1)   (0 0 1)                       2:4       78.1  +1.64 -1.42
InP        (0 0 1)     (0 1 0)                       2:5       86.6  +1.83 -1.61
MgO        (0 0 1)     (0 1 0)                      2:10       87.6  +2.42 -1.04
substrates that match: 8 of 29, the first 6 shown
```

```
S3: P1, a b c 4.693 8.580 9.241, angles 73.5 87.5 74.2, from DFT
substrate  face        film plane  cells, film:substrate  area (Å²)  film's strains (%)
KBr        (0 0 1)     (0 1 0)                       1:2       42.7  +1.65 -2.97
Al2O3      (0 0 0 1)   (0 0 1)                       2:4       78.1  +1.22 -0.38
Cu         (1 1 1)     (1 1 0)                      1:14       76.9  +2.15 -1.84
InP        (0 0 1)     (0 1 0)                       2:5       86.6  +2.35 -2.31
Pt         (1 1 1)     (0 0 1)                      2:12       80.2  +2.54 +0.93
MgO        (0 0 1)     (0 1 0)                      2:10       87.6  +2.94 -1.74
substrates that match: 7 of 29, the first 6 shown
```

```
S4: P1, a b c 4.728 8.417 9.230, angles 74.6 88.2 75.2, from DFT
substrate  face        film plane  cells, film:substrate  area (Å²)  film's strains (%)
KBr        (0 0 1)     (0 1 0)                       1:2       42.7  +0.99 -2.98
Al2O3      (0 0 0 1)   (0 0 1)                       2:4       78.1  +2.15 -0.60
MgO        (0 0 1)     (0 1 0)                      2:10       87.6  +2.26 -1.76
Cu         (1 1 1)     (1 1 0)                      1:14       76.9  +2.27 -1.66
InP        (0 0 1)     (0 1 0)                       2:5       86.6  +1.67 -2.32
AlN        (0 0 0 1)   (0 1 1)                      2:12      100.0  +2.24 -2.03
substrates that match: 7 of 29, the first 6 shown
```

```
S6: P1, a b c 6.258 6.271 9.779, angles 80.6 80.1 72.7, from DFT
substrate  face        film plane  cells, film:substrate  area (Å²)  film's strains (%)
AlN        (0 0 0 1)   (0 1 1)                       1:8       66.6  +0.72 -1.32
SiC        (0 0 0 1)   (0 1 1)                       1:8       65.5  -0.17 -2.20
InP        (1 1 0)     (0 0 1)                       2:3       73.5  +1.04 -2.93
MgO        (1 1 0)     (0 0 1)                       2:6       74.4  +1.63 -2.37
substrates that match: 4 of 29
```

```
S5: P1, a b c 4.711 8.474 9.238, angles 74.1 88.8 74.5, from DFT
substrate  face        film plane  cells, film:substrate  area (Å²)  film's strains (%)
KBr        (0 0 1)     (0 1 0)                       1:2       42.7  +0.55 -2.32
CdTe       (0 0 1)     (0 1 0)                       1:2       42.6  +0.34 -2.52
MgF2       (0 0 1)     (0 1 0)                       1:2       42.2  -0.04 -2.89
Al2O3      (0 0 0 1)   (0 0 1)                       2:4       78.1  +1.35 +0.21
InP        (0 0 1)     (0 1 0)                       2:5       86.6  +1.23 -1.65
MgO        (0 0 1)     (0 1 0)                      2:10       87.6  +1.82 -1.08
substrates that match: 8 of 29, the first 6 shown
```

```
S70: P1, a b c 4.535 4.762 15.601, angles 85.5 89.6 89.7, from DFT
substrate  face        film plane  cells, film:substrate  area (Å²)  film's strains (%)
KBr        (0 0 1)     (0 0 1)                       1:1       21.4  +1.94 -2.95
CdTe       (1 1 1)     (0 1 1)                       1:4       73.7  +1.77 +0.14
substrates that match: 2 of 29
```

```
S2: P1, a b c 6.150 6.290 9.944, angles 79.4 79.6 72.7, from DFT
substrate  face        film plane  cells, film:substrate  area (Å²)  film's strains (%)
AlN        (0 0 0 1)   (0 1 1)                       1:8       66.6  +0.98 -0.13
SiC        (0 0 0 1)   (0 1 1)                       1:8       65.5  +0.08 -1.01
Pt         (1 1 1)     (0 0 1)                      2:11       73.5  +1.23 -1.67
InP        (1 1 0)     (0 0 1)                       2:3       73.5  +2.08 -2.51
MgO        (1 1 0)     (0 0 1)                       2:6       74.4  +2.68 -1.94
MgF2       (1 1 0)     (0 1 0)                       2:6      118.1  +0.55 -2.33
substrates that match: 6 of 29
```

```
S7: P1, a b c 4.709 8.589 9.200, angles 74.3 88.3 74.2, from DFT
substrate  face        film plane  cells, film:substrate  area (Å²)  film's strains (%)
KBr        (0 0 1)     (0 1 0)                       1:2       42.7  +1.22 -2.51
CdTe       (0 0 1)     (0 1 0)                       1:2       42.6  +1.01 -2.71
Al2O3      (0 0 0 1)   (0 0 1)                       2:4       78.1  +0.88 -0.49
Cu         (1 1 1)     (1 1 0)                      1:14       76.9  +1.82 -1.37
InP        (0 0 1)     (0 1 0)                       2:5       86.6  +1.91 -1.85
Pt         (1 1 1)     (0 0 1)                      2:12       80.2  +2.20 +0.81
substrates that match: 7 of 29, the first 6 shown
```

```
S9: P1, a b c 7.025 7.664 8.130, angles 74.8 66.5 62.9, from DFT
substrate  face        film plane  cells, film:substrate  area (Å²)  film's strains (%)
SiC        (0 0 0 1)   (0 1 0)                      2:13      106.4  +2.41 -0.84
GaP        (0 0 1)     (1 0 0)                       2:8      118.3  +1.01 -2.58
Si         (0 0 1)     (1 0 0)                       2:8      118.1  +0.92 -2.66
substrates that match: 3 of 29
```

Those substrates' conventional cells, in Å, as relaxed in r²SCAN+rVV10:
```
InP      F-43m     5.887 5.887 5.887
MgO      Fm-3m     4.187 4.187 4.187
KBr      Fm-3m     6.537 6.537 6.537
CdTe     F-43m     6.523 6.523 6.523
Al2O3    R-3c      4.750 4.750 12.962
ZnO      P6_3mc    3.231 3.231 5.201
MgF2     P4_2/mnm  4.595 4.595 3.030
Cu       Fm-3m     3.561 3.561 3.561
Pt       Fm-3m     3.929 3.929 3.929
AlN      P6_3mc    3.101 3.101 4.969
SiC      P6_3mc    3.074 3.074 10.063
GaP      F-43m     5.439 5.439 5.439
Si       Fd-3m     5.434 5.434 5.434
```
